# The orderings of CaNi5Sn3 on framework F1

CaNi5Sn3 is treated as an alloy, with no charges. This lists ways in which its elements can be arranged on one framework, each relaxed, atoms and cell together. These energies come from a learned interatomic potential, not from DFT, and are for static structures at zero pressure.

Framework F1 was taken from state S11. In its cell of 36 atoms, Ca and Sn share sites, which gives 1820 arrangements. With the shared sites taken as alike it has space group Pmma, and 16 symmetry operations map the cell on itself. Symmetry leaves 166 distinct ones, and all were relaxed. In 100 the atoms left the framework as they relaxed.

The mean cell, in Å and degrees: a 6.331, b 6.317, c 15.576, α 89.7, β 90.3, γ 98.0
Its other atoms, in fractional coordinates:
Ni 0.613 0.900 0.665
Ni 0.375 0.119 0.341
Ni 0.001 0.000 0.652
Ni 0.494 0.489 0.354
Ni 0.787 0.230 0.749
Ni 0.382 0.118 0.173
Ni 0.624 0.887 0.839
Ni 0.499 0.500 0.138
Ni 0.006 0.005 0.835
Ni 0.693 0.316 0.247
Ni 0.113 0.390 0.663
Ni 0.883 0.615 0.343
Ni 0.509 0.502 0.654
Ni 0.007 0.998 0.360
Ni 0.301 0.711 0.751
Ni 0.895 0.603 0.151
Ni 0.112 0.400 0.833
Ni 0.010 0.994 0.147
Ni 0.513 0.498 0.849
Ni 0.189 0.789 0.251
The shared sites:
1 0.739 0.742 0.503
2 0.749 0.255 0.590
3 0.749 0.229 0.407
4 0.364 0.149 0.752
5 0.737 0.704 0.994
6 0.743 0.187 0.092
7 0.765 0.246 0.909
8 0.651 0.846 0.250
9 0.243 0.250 0.504
10 0.245 0.756 0.590
11 0.260 0.744 0.405
12 0.865 0.652 0.748
13 0.255 0.278 0.001
14 0.262 0.767 0.097
15 0.238 0.773 0.912
16 0.130 0.357 0.250

Each line gives the elements on the shared sites in that order, the space group before relaxing if it isn't P1, the number of arrangements that symmetry makes the same as this one, the relaxed volume in Å³/atom, and the energy in meV per atom above the lowest state of CaNi5Sn3 that the search found. These are the 100 lowest of the 166, in no order.

Sn Sn Ca Sn Sn Sn Ca Sn Sn Ca Ca Sn Sn Sn Sn Sn, Cm, ×8, 16.62, +172.0, left the framework
Sn Sn Ca Sn Ca Sn Sn Sn Sn Ca Sn Sn Ca Sn Sn Sn, C2/m, ×4, 17.08, +130.5
Sn Sn Sn Sn Sn Sn Sn Sn Ca Ca Ca Sn Ca Sn Sn Sn, P-1, ×8, 17.10, +137.5, left the framework
Sn Sn Ca Ca Ca Sn Sn Sn Sn Sn Ca Sn Sn Sn Sn Sn, Cm, ×8, 17.22, +182.1
Ca Sn Sn Sn Sn Sn Sn Sn Ca Sn Ca Sn Ca Sn Sn Sn, ×16, 17.06, +129.9
Sn Sn Sn Sn Sn Sn Sn Ca Sn Sn Ca Sn Ca Sn Sn Ca, ×16, 17.06, +176.4
Sn Sn Sn Ca Ca Sn Sn Sn Sn Sn Sn Ca Sn Sn Sn Ca, Cm, ×8, 17.15, +163.2
Sn Sn Sn Ca Sn Sn Sn Sn Sn Ca Ca Sn Ca Sn Sn Sn, ×16, 16.64, +149.3, left the framework
Sn Sn Sn Sn Ca Sn Ca Sn Sn Sn Ca Sn Ca Sn Sn Sn, Cm, ×8, 17.17, +175.7
Ca Sn Sn Ca Sn Sn Sn Sn Sn Sn Ca Sn Ca Sn Sn Sn, ×16, 17.10, +179.7
Sn Sn Ca Sn Ca Sn Sn Sn Ca Sn Ca Sn Sn Sn Sn Sn, Cm, ×8, 17.44, +175.9, left the framework
Sn Sn Sn Sn Ca Sn Sn Sn Sn Sn Ca Sn Sn Sn Ca Ca, ×16, 17.17, +177.0, left the framework
Sn Sn Sn Sn Sn Sn Ca Sn Sn Ca Ca Sn Ca Sn Sn Sn, ×16, 17.03, +167.0, left the framework
Sn Sn Sn Ca Sn Sn Ca Sn Ca Sn Ca Sn Sn Sn Sn Sn, ×16, 16.87, +154.1, left the framework
Sn Sn Sn Ca Ca Sn Sn Sn Sn Sn Ca Sn Ca Sn Sn Sn, ×16, 17.07, +145.1
Sn Sn Ca Sn Sn Ca Sn Sn Sn Ca Ca Sn Sn Sn Sn Sn, Cm, ×8, 16.71, +175.2, left the framework
Sn Sn Sn Ca Ca Sn Sn Sn Ca Sn Sn Sn Ca Sn Sn Sn, Cm, ×8, 16.97, +114.5
Sn Sn Sn Ca Sn Sn Sn Sn Sn Sn Sn Ca Ca Sn Sn Ca, Cm, ×8, 17.20, +164.5
Sn Sn Sn Sn Ca Ca Sn Sn Sn Sn Ca Sn Ca Sn Sn Sn, Cm, ×8, 17.21, +173.6
Sn Sn Sn Ca Sn Sn Sn Sn Sn Sn Ca Ca Sn Ca Sn Sn, Amm2, ×4, 17.17, +155.5, left the framework
Sn Sn Sn Ca Ca Sn Sn Sn Sn Ca Ca Sn Sn Sn Sn Sn, ×16, 16.61, +158.8, left the framework
Sn Sn Sn Sn Ca Sn Sn Sn Ca Sn Ca Sn Ca Sn Sn Sn, ×16, 16.77, +22.7, left the framework
Sn Sn Ca Sn Sn Sn Sn Sn Ca Sn Ca Sn Ca Sn Sn Sn, Cm, ×8, 17.50, +174.9
Sn Sn Sn Ca Sn Sn Sn Sn Sn Sn Ca Ca Sn Sn Sn Ca, ×16, 16.95, +167.2
Sn Sn Sn Sn Ca Ca Sn Sn Ca Sn Ca Sn Sn Sn Sn Sn, Pc, ×8, 17.13, +162.9, left the framework
Sn Sn Ca Ca Sn Sn Sn Sn Sn Ca Sn Sn Ca Sn Sn Sn, ×16, 17.05, +164.2, left the framework
Sn Sn Sn Ca Sn Sn Ca Sn Sn Ca Ca Sn Sn Sn Sn Sn, ×16, 16.86, +172.0, left the framework
Sn Sn Sn Sn Sn Sn Ca Sn Sn Sn Ca Sn Sn Ca Sn Ca, ×16, 17.03, +157.5, left the framework
Sn Sn Sn Ca Ca Ca Sn Sn Sn Sn Ca Sn Sn Sn Sn Sn, ×16, 16.87, +151.8, left the framework
Sn Sn Sn Sn Ca Sn Sn Sn Sn Ca Ca Sn Ca Sn Sn Sn, C2/m, ×4, 17.07, +172.1
Sn Sn Ca Sn Sn Sn Sn Sn Ca Ca Sn Sn Ca Sn Sn Sn, C2, ×8, 17.25, +170.4
Sn Sn Ca Sn Sn Sn Sn Sn Sn Ca Ca Sn Ca Sn Sn Sn, ×16, 17.18, +140.5, left the framework
Sn Sn Sn Ca Sn Sn Ca Sn Sn Sn Ca Sn Ca Sn Sn Sn, ×16, 16.70, +159.7, left the framework
Ca Sn Sn Sn Ca Sn Sn Sn Ca Sn Sn Sn Ca Sn Sn Sn, Pmma, ×1, 16.77, +22.7
Sn Sn Sn Ca Ca Sn Sn Sn Ca Sn Ca Sn Sn Sn Sn Sn, ×16, 17.06, +179.3
Sn Sn Sn Sn Sn Ca Ca Sn Sn Ca Ca Sn Sn Sn Sn Sn, Cmce, ×2, 16.63, +165.8, left the framework
Sn Sn Sn Ca Sn Sn Sn Sn Ca Ca Ca Sn Sn Sn Sn Sn, ×16, 17.02, +180.3, left the framework
Sn Sn Ca Ca Ca Sn Sn Sn Sn Ca Sn Sn Sn Sn Sn Sn, ×16, 17.20, +180.6
Sn Sn Sn Sn Sn Ca Sn Sn Ca Sn Ca Sn Ca Sn Sn Sn, C2, ×8, 17.26, +174.2, left the framework
Ca Sn Sn Ca Sn Sn Sn Sn Ca Sn Ca Sn Sn Sn Sn Sn, ×16, 16.97, +180.9
Sn Sn Ca Sn Ca Sn Sn Sn Sn Sn Ca Sn Ca Sn Sn Sn, Pm, ×4, 17.17, +143.3
Sn Sn Sn Ca Sn Sn Sn Ca Sn Sn Ca Sn Sn Sn Sn Ca, ×16, 17.03, +170.4
Sn Sn Sn Ca Sn Ca Sn Sn Sn Ca Ca Sn Sn Sn Sn Sn, ×16, 16.59, +153.9, left the framework
Sn Sn Sn Sn Ca Sn Ca Sn Ca Sn Ca Sn Sn Sn Sn Sn, P21, ×8, 16.91, +146.2, left the framework
Sn Sn Ca Sn Ca Sn Sn Sn Ca Ca Sn Sn Sn Sn Sn Sn, C2, ×8, 17.19, +163.4
Sn Sn Sn Ca Sn Ca Sn Sn Sn Sn Ca Sn Ca Sn Sn Sn, ×16, 17.08, +182.6, left the framework
Sn Ca Sn Sn Sn Sn Ca Sn Sn Sn Ca Sn Sn Ca Sn Sn, Cmcm, ×2, 16.89, +162.7, left the framework
Sn Sn Sn Sn Ca Sn Sn Sn Ca Sn Ca Sn Sn Ca Sn Sn, C2, ×8, 17.15, +154.2, left the framework
Sn Sn Sn Ca Ca Sn Sn Ca Ca Sn Sn Sn Sn Sn Sn Sn, Cmc21, ×4, 17.10, +181.8
Ca Sn Sn Ca Ca Sn Sn Sn Sn Sn Sn Sn Sn Sn Sn Ca, Cmcm, ×2, 17.15, +176.5
Sn Sn Sn Sn Ca Sn Sn Sn Sn Sn Ca Sn Ca Sn Sn Ca, ×16, 17.02, +166.2
Sn Sn Sn Ca Ca Sn Sn Ca Sn Sn Ca Sn Sn Sn Sn Sn, ×16, 16.93, +176.2
Sn Sn Ca Sn Sn Sn Sn Sn Ca Sn Ca Sn Sn Ca Sn Sn, ×16, 17.36, +179.8, left the framework
Sn Sn Sn Ca Sn Sn Sn Sn Ca Sn Sn Ca Ca Sn Sn Sn, Amm2, ×4, 17.03, +154.2
Sn Sn Ca Sn Sn Ca Sn Sn Sn Sn Ca Sn Sn Ca Sn Sn, Pmm2, ×2, 16.83, +159.7, left the framework
Sn Sn Sn Ca Sn Sn Sn Sn Sn Sn Ca Ca Ca Sn Sn Sn, ×16, 17.11, +166.3
Sn Sn Sn Ca Ca Sn Sn Sn Sn Sn Sn Sn Ca Sn Sn Ca, C2/m, ×4, 17.23, +167.5
Sn Sn Ca Ca Sn Sn Sn Sn Sn Sn Ca Sn Sn Ca Sn Sn, ×16, 17.10, +154.3, left the framework
Sn Sn Sn Sn Ca Sn Sn Sn Ca Sn Ca Sn Sn Sn Ca Sn, Cc, ×8, 16.77, +22.7, left the framework
Sn Sn Sn Ca Sn Sn Sn Ca Sn Sn Sn Ca Sn Sn Sn Ca, Pmma, ×1, 17.08, +129.0
Sn Sn Ca Sn Sn Sn Sn Sn Sn Ca Sn Sn Ca Ca Sn Sn, ×16, 17.32, +171.3, left the framework
Sn Sn Sn Sn Sn Sn Sn Sn Ca Sn Ca Ca Ca Sn Sn Sn, ×16, 17.10, +177.3
Sn Sn Sn Sn Sn Sn Ca Sn Sn Ca Ca Sn Sn Ca Sn Sn, Cm, ×8, 16.93, +146.3, left the framework
Sn Sn Ca Sn Sn Sn Sn Sn Ca Sn Ca Sn Sn Sn Ca Sn, ×16, 17.45, +180.4, left the framework
Sn Sn Ca Sn Sn Sn Ca Sn Sn Sn Ca Sn Sn Ca Sn Sn, Cm, ×8, 16.76, +150.7, left the framework
Sn Sn Sn Ca Sn Sn Sn Ca Sn Sn Ca Sn Ca Sn Sn Sn, ×16, 16.93, +175.2
Sn Sn Ca Sn Ca Sn Sn Sn Sn Sn Ca Sn Sn Sn Sn Ca, Cm, ×8, 16.79, +168.7, left the framework
Sn Sn Ca Ca Sn Sn Sn Sn Sn Sn Ca Ca Sn Sn Sn Sn, Pm, ×4, 17.11, +165.6, left the framework
Sn Sn Sn Ca Ca Sn Sn Sn Ca Sn Sn Ca Sn Sn Sn Sn, Aem2, ×4, 17.00, +148.9
Sn Sn Sn Ca Sn Sn Sn Sn Sn Ca Ca Sn Sn Ca Sn Sn, ×16, 16.84, +174.9, left the framework
Sn Sn Sn Ca Ca Sn Ca Sn Sn Sn Sn Sn Sn Ca Sn Sn, ×16, 16.89, +180.6, left the framework
Sn Sn Sn Sn Sn Sn Sn Ca Ca Sn Ca Sn Ca Sn Sn Sn, ×16, 16.74, +129.3, left the framework
Sn Sn Sn Sn Sn Ca Sn Sn Sn Sn Ca Sn Ca Sn Ca Sn, ×16, 16.90, +155.4, left the framework
Sn Sn Sn Sn Sn Sn Sn Sn Ca Sn Ca Sn Ca Sn Ca Sn, P21, ×8, 16.77, +22.7, left the framework
Sn Sn Sn Ca Sn Sn Sn Ca Sn Ca Ca Sn Sn Sn Sn Sn, C2, ×8, 16.80, +167.7, left the framework
Sn Sn Sn Ca Sn Sn Sn Sn Ca Sn Sn Sn Ca Sn Sn Ca, Cmcm, ×2, 16.82, +171.1
Sn Sn Sn Ca Sn Sn Sn Sn Sn Sn Ca Sn Ca Sn Sn Ca, ×16, 16.92, +175.4
Sn Sn Sn Sn Sn Sn Sn Sn Sn Ca Ca Sn Ca Ca Sn Sn, ×16, 16.96, +151.5, left the framework
Sn Sn Sn Sn Ca Sn Sn Sn Ca Sn Sn Ca Ca Sn Sn Sn, Cm, ×8, 16.98, +114.3
Sn Sn Sn Sn Ca Sn Ca Sn Sn Sn Ca Sn Sn Sn Sn Ca, ×16, 16.76, +147.2, left the framework
Sn Sn Sn Sn Sn Ca Sn Sn Sn Sn Ca Sn Ca Sn Sn Ca, ×16, 17.00, +175.8, left the framework
Sn Sn Sn Ca Sn Sn Sn Sn Sn Ca Ca Sn Sn Sn Sn Ca, P-1, ×8, 16.92, +181.2, left the framework
Sn Sn Sn Ca Ca Sn Sn Sn Sn Sn Sn Ca Ca Sn Sn Sn, Pm, ×4, 17.03, +140.1
Sn Sn Ca Ca Sn Sn Sn Sn Sn Sn Ca Sn Sn Sn Sn Ca, Cm, ×8, 16.96, +182.2, left the framework
Sn Sn Sn Ca Sn Sn Ca Sn Sn Sn Ca Sn Sn Ca Sn Sn, ×16, 17.21, +169.6, left the framework
Sn Sn Sn Ca Ca Sn Sn Sn Sn Sn Ca Sn Sn Sn Sn Ca, ×16, 16.99, +176.4
Sn Sn Sn Sn Ca Sn Sn Sn Sn Sn Ca Sn Ca Sn Ca Sn, Cm, ×8, 17.17, +178.3
Sn Sn Ca Ca Sn Sn Sn Ca Sn Ca Sn Sn Sn Sn Sn Sn, P-1, ×8, 16.94, +173.4, left the framework
Sn Sn Ca Sn Sn Sn Sn Sn Sn Ca Ca Sn Sn Ca Sn Sn, Cm, ×8, 16.83, +176.6, left the framework
Sn Sn Sn Ca Sn Sn Ca Ca Sn Sn Ca Sn Sn Sn Sn Sn, P21, ×8, 16.90, +160.9, left the framework
Sn Sn Ca Sn Sn Sn Sn Sn Sn Sn Ca Sn Ca Ca Sn Sn, ×16, 17.18, +170.7, left the framework
Sn Sn Sn Sn Ca Sn Sn Sn Sn Sn Ca Sn Ca Ca Sn Sn, Cm, ×8, 17.18, +175.2, left the framework
Sn Sn Sn Sn Sn Sn Ca Sn Ca Sn Ca Sn Sn Ca Sn Sn, ×16, 16.45, +126.4, left the framework
Sn Sn Sn Ca Ca Sn Sn Ca Sn Sn Sn Sn Ca Sn Sn Sn, C2/m, ×4, 17.18, +164.3
Sn Sn Sn Ca Sn Ca Sn Sn Sn Sn Ca Ca Sn Sn Sn Sn, Aem2, ×4, 17.18, +165.5, left the framework
Sn Sn Sn Sn Ca Sn Sn Sn Ca Sn Ca Sn Sn Sn Sn Ca, ×16, 16.84, +152.8, left the framework
Sn Sn Sn Sn Ca Ca Sn Sn Sn Sn Ca Sn Sn Sn Sn Ca, ×16, 16.76, +166.7, left the framework
Sn Sn Sn Ca Sn Sn Sn Sn Ca Sn Ca Ca Sn Sn Sn Sn, ×16, 17.10, +176.7
Sn Sn Ca Ca Sn Sn Sn Sn Sn Ca Sn Sn Sn Ca Sn Sn, ×16, 16.96, +180.8, left the framework
Sn Sn Sn Ca Ca Sn Sn Sn Sn Sn Sn Sn Ca Sn Ca Sn, ×16, 17.04, +168.3, left the framework

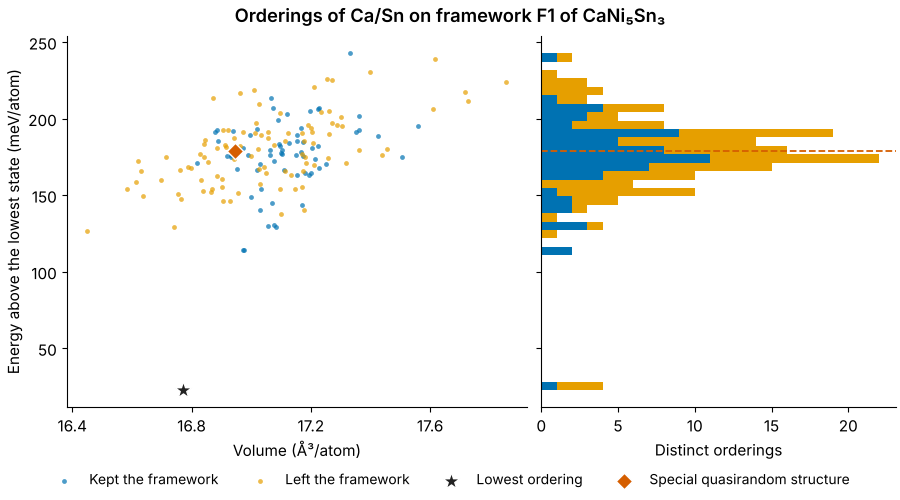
The 166 distinct orderings of Ca/Sn in the 36-atom cell of framework F1 lie from +22.7 to +242.7 meV/atom once relaxed. The special quasirandom structure lies at +178.6. The mean over all arrangements is +175.3. In 100 the atoms left the framework.
